# Thermoelectric transport: Li2Pb3XeO9, polymorph S47

The bands are VASP's, in r²SCAN, with a Hubbard U where the polymorph has one.

The nominal charges in Li2Pb3XeO9 are Li +1, Pb +4, Xe +4 and O -2.

## Thermoelectric transport in Li2Pb3XeO9 (S47)

The values are those of state S47, which stands for the polymorph. The bands, and any rates of scattering, are those of the calculation of the carriers.

### From the bands alone

The Seebeck coefficient S is the mean entropy that a carrier takes with it, over its charge. It depends on how the time between collisions changes with energy, and not on its size, so with few carriers, all of one kind, the bands nearly settle it. Rigid bands are filled to each doping. Two simple models show how much it hangs on the scattering: one time for all carriers, and a rate in proportion to the density of states, as sound waves give. σ/τ is the conductivity for each second of that one time. A mean S is tr(σS)/tr σ, in which each direction counts by its conductivity, so off-diagonal terms can put it outside the three entries shown. The second model's rate can turn the sign of S, which is that model's doing and no prediction. Where heat excites about as many carriers as the doping gives, electrons and holes cancel in S, which then hangs on the gap and on the ratio of their times.

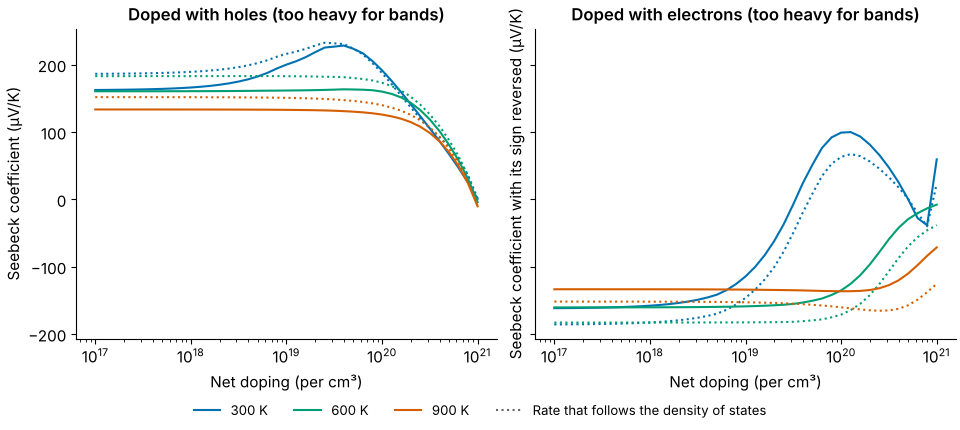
The Seebeck coefficient of Li2Pb3XeO9 (S47) from its bands alone, for grains side by side. Solid lines give every carrier the same time between collisions, and dotted ones a rate of scattering in proportion to the density of states. Where the carriers are too heavy for bands, the values are only formal.

With holes, which are too heavy for band transport, so that these are formal values, BoltzTraP2's sums give the following, with S in μV/K:

| T (K) | Net doping per cm³ | Fermi level into the band (eV) | S xx | S yy | S zz | Mean S | Mean S in the second model | σ/τ (S/(m s)) |
| --- | --- | --- | --- | --- | --- | --- | --- | --- |
| 300 | 10¹⁷ | −0.056 | +241 | −255 | −216 | +162 | +186 | 1.59×10¹⁷ |
| 300 | 3×10¹⁷ | −0.056 | +241 | −255 | −215 | +163 | +187 | 1.59×10¹⁷ |
| 300 | 10¹⁸ | −0.055 | +243 | −255 | −214 | +166 | +189 | 1.61×10¹⁷ |
| 300 | 3×10¹⁸ | −0.054 | +246 | −253 | −208 | +174 | +196 | 1.65×10¹⁷ |
| 300 | 10¹⁹ | −0.049 | +257 | −244 | −183 | +200 | +216 | 1.80×10¹⁷ |
| 300 | 3×10¹⁹ | −0.036 | +254 | −186 | −99 | +226 | +232 | 2.52×10¹⁷ |
| 300 | 10²⁰ | −0.005 | +196 | +25 | +51 | +192 | +188 | 6.04×10¹⁷ |
| 300 | 3×10²⁰ | +0.041 | +110 | +70 | +77 | +109 | +109 | 1.66×10¹⁸ |
| 300 | 10²¹ | +0.168 | 0 | +35 | +78 | +1 | +2 | 3.93×10¹⁸ |
| 600 | 10¹⁷ | −0.052 | +203 | −160 | −101 | +160 | +183 | 6.35×10¹⁷ |
| 600 | 3×10¹⁷ | −0.051 | +203 | −160 | −101 | +161 | +183 | 6.36×10¹⁷ |
| 600 | 10¹⁸ | −0.051 | +203 | −160 | −101 | +161 | +183 | 6.37×10¹⁷ |
| 600 | 3×10¹⁸ | −0.051 | +203 | −160 | −101 | +161 | +183 | 6.41×10¹⁷ |
| 600 | 10¹⁹ | −0.049 | +201 | −160 | −99 | +162 | +183 | 6.55×10¹⁷ |
| 600 | 3×10¹⁹ | −0.043 | +197 | −159 | −93 | +163 | +182 | 6.98×10¹⁷ |
| 600 | 10²⁰ | −0.023 | +180 | −146 | −63 | +160 | +173 | 8.80×10¹⁷ |
| 600 | 3×10²⁰ | +0.028 | +127 | −58 | +46 | +122 | +130 | 1.56×10¹⁸ |
| 600 | 10²¹ | +0.171 | −5 | +18 | +79 | −4 | −3 | 3.14×10¹⁸ |
| 900 | 10¹⁷ | −0.046 | +164 | −128 | −34 | +133 | +152 | 9.80×10¹⁷ |
| 900 | 3×10¹⁷ | −0.046 | +164 | −128 | −34 | +133 | +152 | 9.81×10¹⁷ |
| 900 | 10¹⁸ | −0.046 | +163 | −128 | −34 | +133 | +152 | 9.82×10¹⁷ |
| 900 | 3×10¹⁸ | −0.045 | +163 | −128 | −34 | +133 | +151 | 9.85×10¹⁷ |
| 900 | 10¹⁹ | −0.044 | +162 | −128 | −32 | +133 | +151 | 9.96×10¹⁷ |
| 900 | 3×10¹⁹ | −0.039 | +159 | −129 | −29 | +132 | +149 | 1.03×10¹⁸ |
| 900 | 10²⁰ | −0.023 | +147 | −128 | −15 | +126 | +140 | 1.15×10¹⁸ |
| 900 | 3×10²⁰ | +0.023 | +110 | −109 | +36 | +101 | +109 | 1.56×10¹⁸ |
| 900 | 10²¹ | +0.177 | −10 | −35 | +93 | −10 | −9 | 2.46×10¹⁸ |

With four different tenths of the k-points left out of the fit, the mean S at 300 K and 10¹⁹ holes per cm³ is +200.2, +200.4, +200.6 and +200.5.

With electrons, which are too heavy for band transport, so that these are formal values, BoltzTraP2's sums give the following, with S in μV/K:

| T (K) | Net doping per cm³ | Fermi level into the band (eV) | S xx | S yy | S zz | Mean S | Mean S in the second model | σ/τ (S/(m s)) |
| --- | --- | --- | --- | --- | --- | --- | --- | --- |
| 300 | 10¹⁷ | −0.054 | +241 | −255 | −216 | +162 | +186 | 1.58×10¹⁷ |
| 300 | 3×10¹⁷ | −0.054 | +240 | −256 | −217 | +161 | +185 | 1.58×10¹⁷ |
| 300 | 10¹⁸ | −0.053 | +239 | −256 | −219 | +158 | +183 | 1.57×10¹⁷ |
| 300 | 3×10¹⁸ | −0.052 | +235 | −258 | −223 | +150 | +176 | 1.53×10¹⁷ |
| 300 | 10¹⁹ | −0.047 | +215 | −256 | −234 | +114 | +146 | 1.45×10¹⁷ |
| 300 | 3×10¹⁹ | −0.034 | +135 | −241 | −239 | +14 | +56 | 1.42×10¹⁷ |
| 300 | 10²⁰ | −0.006 | −29 | −173 | −182 | −99 | −63 | 2.18×10¹⁷ |
| 300 | 3×10²⁰ | +0.034 | −18 | −76 | −72 | −52 | −36 | 4.12×10¹⁷ |
| 300 | 10²¹ | +0.148 | +78 | −78 | +83 | −59 | −23 | 3.39×10¹⁷ |
| 600 | 10¹⁷ | −0.059 | +203 | −160 | −102 | +160 | +183 | 6.35×10¹⁷ |
| 600 | 3×10¹⁷ | −0.059 | +203 | −160 | −102 | +160 | +183 | 6.35×10¹⁷ |
| 600 | 10¹⁸ | −0.058 | +203 | −160 | −102 | +160 | +183 | 6.33×10¹⁷ |
| 600 | 3×10¹⁸ | −0.058 | +204 | −160 | −102 | +160 | +183 | 6.30×10¹⁷ |
| 600 | 10¹⁹ | −0.056 | +205 | −160 | −103 | +159 | +183 | 6.17×10¹⁷ |
| 600 | 3×10¹⁹ | −0.050 | +208 | −159 | −106 | +156 | +182 | 5.82×10¹⁷ |
| 600 | 10²⁰ | −0.031 | +211 | −149 | −106 | +135 | +171 | 4.92×10¹⁷ |
| 600 | 3×10²⁰ | +0.016 | +186 | −106 | −67 | +64 | +111 | 4.06×10¹⁷ |
| 600 | 10²¹ | +0.137 | +142 | −31 | +45 | +8 | +38 | 3.93×10¹⁷ |
| 900 | 10¹⁷ | −0.064 | +164 | −128 | −34 | +133 | +152 | 9.80×10¹⁷ |
| 900 | 3×10¹⁷ | −0.064 | +164 | −128 | −34 | +133 | +152 | 9.80×10¹⁷ |
| 900 | 10¹⁸ | −0.064 | +164 | −128 | −34 | +134 | +152 | 9.79×10¹⁷ |
| 900 | 3×10¹⁸ | −0.064 | +164 | −128 | −35 | +134 | +152 | 9.75×10¹⁷ |
| 900 | 10¹⁹ | −0.062 | +165 | −128 | −36 | +134 | +153 | 9.65×10¹⁷ |
| 900 | 3×10¹⁹ | −0.057 | +168 | −127 | −38 | +135 | +155 | 9.34×10¹⁷ |
| 900 | 10²⁰ | −0.042 | +179 | −123 | −45 | +136 | +160 | 8.39×10¹⁷ |
| 900 | 3×10²⁰ | +0.001 | +202 | −104 | −48 | +129 | +165 | 6.46×10¹⁷ |
| 900 | 10²¹ | +0.123 | +224 | −32 | −23 | +71 | +126 | 4.26×10¹⁷ |

With four different tenths of the k-points left out of the fit, the mean S at 300 K and 10¹⁹ electrons per cm³ is +114.6, +114.8, +115.1 and +115.3.

### Limits

The error bar on a Seebeck coefficient from the bands alone is its largest change when a tenth of the k-points is left out of the fit. That covers the sampling alone, and not the functional or the model. Heat excites so many carriers across this gap that a net doping of 10¹⁷ means 1.9×10¹⁹ holes or 1.9×10¹⁹ electrons per cm³ at 300 K, and the masses are for those. No Hubbard term is added. The moments were started parallel, which needn't be the lowest order, and the cell ended with 12.0 μB. That state is kept at every temperature. That parts the two spins' edges by 52 meV for holes and 982 meV for electrons. Once heat disorders the moments both spins would count alike, which can double a band's effective density of states and add up to (k/e) ln 2 to the size of its Seebeck coefficient. Any open shell's filling is the one in which the run settled, and wasn't compared with others. No power factor is given. Moments that heat has disordered would scatter the carriers and change their bands, which this calculation leaves out. The holes are so heavy that they may hop, and the Seebeck coefficient of a band then doesn't apply. The electrons are so heavy that they may hop, and the Seebeck coefficient of a band then doesn't apply. The bands are taken as rigid, and as they are at 0 K. Whether the crystal can be doped so far, or survives these temperatures, isn't decided here.
